# Growing a film: the amorphous limit and substrates: MgCu2Se3O8, polymorph S2

The nominal charges in MgCu2Se3O8 are Mg +2, Cu +1, Se +4 and O -2.

Five copies of S1, of 112 atoms each, were melted in the learned potential at 2000 K, which is superheated and no melting point, and held there for 8 ps. Each liquid was relaxed as it stood, and also cooled from 1500 to 400 K at 34.4 K/ps and then relaxed.

To melt it, the crystal was expanded and heated in steps. The slowest element's mean square displacement in each step, as the median of the five, and then in each held liquid over its second half:
```
1200 K  0.91 Å²
1600 K  2.40 Å²
2000 K  4.68 Å²
in the liquids: 9.4 10.4 9.7 14.0 9.5 Å²
```

Energies in meV/atom at 0 K. Strongest Bragg peak (S1 has 0.53; above 0.5 not counted as a glass). Share of the nominal anions bonded to another one.
```
melt  quench   E - E(S1)  V/V(S1)  Bragg peak  paired anions
   1  at once      +98.9     1.10        0.15           0.00
   2  at once      +94.9     1.15        0.13           0.00
   3  at once      +85.1     1.14        0.12           0.00
   4  at once      +69.1     1.14        0.15           0.00
   5  at once      +99.9     1.12        0.16           0.00
   1  cooled       +44.9     1.04        0.10           0.00
   2  cooled       +46.6     1.14        0.17           0.00
   3  cooled       +55.5     1.11        0.12           0.00
   4  cooled       +62.7     1.10        0.12           0.00
   5  cooled       +46.2     1.09        0.15           0.00
at once: 5 glasses, lowest +69.1, mean +89.6, standard deviation 12.9
cooled: 5 glasses, lowest +44.9, mean +51.2, standard deviation 7.7
```

The samples are small and were cooled in picoseconds, so a real amorphous film would lie lower, and the limit is an upper bound. The standard deviation is between melts, and leaves out the error of the potential. Only lattices were compared, with nothing calculated of the interface or of reactions at it. Matches in large cells often arise by chance.

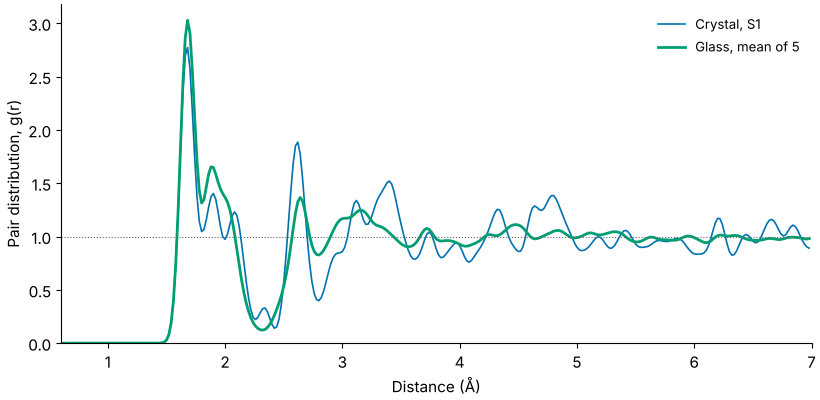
The pair distribution of all atoms in S1 and in the cooled glasses, broadened by 0.05 Å.

Each close polymorph's matches follow. Planes are indexed in the conventional cell on the first line, and a positive strain stretches the film.

```
S2: P-1, a b c 6.804 9.240 12.024, angles 92.8 90.1 93.3, from DFT
substrate  face        film plane  cells, film:substrate  area (Å²)  film's strains (%)
Cu         (1 1 1)     (0 0 1)                      1:11       60.4  -1.57 -2.24
GaAs       (1 1 1)     (0 1 0)                       1:6       82.9  +1.70 -0.33
Ge         (1 1 1)     (0 1 0)                       1:6       83.1  +1.78 -0.25
Al2O3      (1 1 -2 0)  (1 0 0)                       1:3      106.6  -1.06 -2.89
MgO        (0 0 1)     (1 0 0)                      1:13      113.9  +2.73 -0.06
substrates that match: 5 of 29
```

```
S1: P-1, a b c 8.191 8.370 11.329, angles 80.7 83.7 89.7, from DFT
substrate  face        film plane  cells, film:substrate  area (Å²)  film's strains (%)
InP        (0 0 1)     (0 0 1)                       1:4       69.3  +1.66 -0.57
MgO        (0 0 1)     (0 0 1)                       1:8       70.1  +2.25 +0.01
substrates that match: 2 of 29
```

```
S4: P1, a b c 6.795 9.136 12.104, angles 88.5 90.0 87.1, from DFT
substrate  face        film plane  cells, film:substrate  area (Å²)  film's strains (%)
Cu         (1 1 1)     (0 0 1)                      1:11       60.4  -0.63 -1.97
GaAs       (1 1 1)     (0 1 0)                       1:6       82.9  +1.82 -0.99
Ge         (1 1 1)     (0 1 0)                       1:6       83.1  +1.91 -0.90
GaP        (1 1 1)     (0 1 -1)                      1:8      102.5  +0.98 -2.72
Si         (1 1 1)     (0 1 -1)                      1:8      102.3  +0.90 -2.81
CaF2       (1 1 1)     (0 1 1)                       1:8      101.5  +2.79 -2.87
substrates that match: 6 of 29
```

```
S5: P1, a b c 6.812 9.233 12.032, angles 91.0 90.2 92.5, from DFT
substrate  face        film plane  cells, film:substrate  area (Å²)  film's strains (%)
Cu         (1 1 1)     (0 0 1)                      1:11       60.4  -1.44 -2.49
GaAs       (1 1 1)     (0 1 0)                       1:6       82.9  +1.59 -0.42
Ge         (1 1 1)     (0 1 0)                       1:6       83.1  +1.68 -0.33
GaP        (1 1 1)     (0 1 1)                       1:8      102.5  +0.99 -2.59
Si         (1 1 1)     (0 1 1)                       1:8      102.3  +0.91 -2.67
substrates that match: 5 of 29
```

```
S6: P1, a b c 6.816 9.169 12.027, angles 92.3 90.1 93.6, from DFT
substrate  face        film plane  cells, film:substrate  area (Å²)  film's strains (%)
Cu         (1 1 1)     (0 0 1)                      1:11       60.4  -0.76 -2.44
GaAs       (1 1 1)     (0 1 0)                       1:6       82.9  +1.51 -0.36
Ge         (1 1 1)     (0 1 0)                       1:6       83.1  +1.60 -0.28
substrates that match: 3 of 29
```

```
S12: P1, a b c 8.239 8.400 12.909, angles 102.7 95.9 114.9, from DFT
substrate  face        film plane  cells, film:substrate  area (Å²)  film's strains (%)
SiC        (0 0 0 1)   (0 1 -1)                     1:13      106.4  +2.32 -2.03
Cu         (1 1 1)     (1 -1 0)                     1:20      109.8  +2.27 -2.56
substrates that match: 2 of 29
```

```
S8: Pc, a b c 9.044 6.800 15.057, angles 90.0 126.2 90.0, from DFT
substrate  face        film plane  cells, film:substrate  area (Å²)  film's strains (%)
GaAs       (1 1 1)     (1 0 -1)                      1:6       82.9  +1.76 -1.41
Ge         (1 1 1)     (1 0 -1)                      1:6       83.1  +1.84 -1.33
GaP        (1 1 1)     (1 0 -2)                      1:8      102.5  +0.91 -2.03
Si         (1 1 1)     (1 0 0)                       1:8      102.3  +2.09 -2.11
CaF2       (1 1 1)     (1 0 0)                       1:8      101.5  +1.68 -2.51
MgO        (0 0 1)     (0 1 0)                      1:12      105.2  -1.44 -2.93
substrates that match: 7 of 29, the first 6 shown
```

```
S7: P1, a b c 6.831 9.100 12.168, angles 89.5 89.5 88.3, from DFT
substrate  face        film plane  cells, film:substrate  area (Å²)  film's strains (%)
Cu         (1 1 1)     (0 0 1)                      1:11       60.4  +0.16 -2.97
Ge         (1 1 1)     (0 1 0)                       1:6       83.1  +1.44 -1.49
GaAs       (1 1 1)     (0 1 0)                       1:6       82.9  +1.35 -1.57
GaP        (1 1 1)     (0 1 1)                       1:8      102.5  +1.76 -2.56
Si         (1 1 1)     (0 1 1)                       1:8      102.3  +1.68 -2.64
substrates that match: 5 of 29
```

```
S9: Pna2_1, a b c 6.812 9.178 12.135, angles 90.0 90.0 90.0, from DFT
substrate  face        film plane  cells, film:substrate  area (Å²)  film's strains (%)
Si         (1 1 0)     (0 0 1)                       1:3       62.6  +2.56 -2.30
GaP        (1 1 0)     (0 0 1)                       1:3       62.8  +2.65 -2.22
CaF2       (1 1 0)     (0 0 1)                       1:3       62.1  +2.15 -2.69
GaAs       (1 1 1)     (0 1 0)                       1:6       82.9  +1.57 -1.24
Ge         (1 1 1)     (0 1 0)                       1:6       83.1  +1.65 -1.16
substrates that match: 5 of 29
```

Those substrates' conventional cells, in Å, as relaxed in r²SCAN+rVV10:
```
Cu       Fm-3m     3.561 3.561 3.561
GaAs     F-43m     5.649 5.649 5.649
Ge       Fd-3m     5.654 5.654 5.654
Al2O3    R-3c      4.750 4.750 12.962
MgO      Fm-3m     4.187 4.187 4.187
InP      F-43m     5.887 5.887 5.887
GaP      F-43m     5.439 5.439 5.439
Si       Fd-3m     5.434 5.434 5.434
CaF2     Fm-3m     5.413 5.413 5.413
SiC      P6_3mc    3.074 3.074 10.063
```
